# Infrared spectrum and reflectivity: KH2Pb2AuO4, polymorph F3

The nominal charges in KH2Pb2AuO4 are K +1, H +1, Pb +2, Au +1 and O -2.

The state of this polymorph that was run is F3-1.

## The lines

A vibration absorbs infrared light if it moves charge. Its dipole p is the sum over the atoms of the Born charge times the mass-weighted eigenvector over the root of the mass. The modes are from r²SCAN+rVV10 and the Born charges from r²SCAN, both in our DFT code. A line's strength, averaged over directions, is 974.88 |p|² in km/mol of cells, with p in e/√amu. For the strongest, at 3365 cm⁻¹ (B), that is 974.88 × 4.30778 = 4199.6 km/mol, or 1049.9 for each of the cell's 4 formula units.

| cm⁻¹ | µm | Symmetry | Strength (km/mol per formula unit) | Share of all (%) | Share along x, y, z (%) | Kinetic energy and motion |
| --- | --- | --- | --- | --- | --- | --- |
| 16.9 | 592.1 | A (∥ b) | 0.870 | 0.0 | 0 100 0 | Pb 69%, Au 16% |
| 25.9 | 386.6 | B (⊥ b) | 0.0872 | 0.0 | 34 0 66 | Pb 79% |
| 29.2 | 342.0 | A (∥ b) | 0.767 | 0.0 | 0 100 0 | Pb 45%, Au 41% |
| 31.1 | 321.3 | B (⊥ b) | 0.238 | 0.0 | 20 0 80 | Au 67%, O 16% |
| 35.7 | 280.3 | A (∥ b) | 120 | 1.5 | 0 100 0 | Pb 66%, Au 23% |
| 37.8 | 264.2 | B (⊥ b) | 0.117 | 0.0 | 97 0 3 | Pb 71%, Au 22% |
| 42.3 | 236.6 | A (∥ b) | 10.5 | 0.1 | 0 100 0 | Pb 49%, Au 34% |
| 43.7 | 229.1 | A (∥ b) | 0.0374 | 0.0 | 0 100 0 | Pb 46%, Au 40% |
| 50.5 | 197.9 | B (⊥ b) | 1.94 | 0.0 | 100 0 0 | Pb 52%, Au 40% |
| 51.5 | 194.2 | B (⊥ b) | 2.81 | 0.0 | 68 0 32 | Pb 62%, Au 15% |
| 51.7 | 193.6 | A (∥ b) | 33.0 | 0.4 | 0 100 0 | Au 43%, Pb 39%, O 15% |
| 53.2 | 188.1 | A (∥ b) | 29.5 | 0.4 | 0 100 0 | Pb 50%, Au 16%, O 16% |
| 54.2 | 184.5 | A (∥ b) | 94.2 | 1.2 | 0 100 0 | Pb 42%, O 22%, Au 19% |
| 54.7 | 182.8 | B (⊥ b) | 4.84 | 0.1 | 97 0 3 | Pb 53%, Au 28% |
| 55.5 | 180.1 | B (⊥ b) | 0.495 | 0.0 | 42 0 58 | Pb 65%, Au 18% |
| 59.4 | 168.3 | B (⊥ b) | 0.0656 | 0.0 | 34 0 66 | Pb 57%, K 17% |
| 59.6 | 167.7 | A (∥ b) | 0.279 | 0.0 | 0 100 0 | Au 46%, Pb 36% |
| 62.1 | 161.1 | B (⊥ b) | 2.42 | 0.0 | 68 0 32 | Pb 78% |
| 64.8 | 154.2 | B (⊥ b) | 8.72 | 0.1 | 35 0 65 | Pb 45%, Au 33% |
| 64.9 | 154.2 | A (∥ b) | 2.04 | 0.0 | 0 100 0 | Au 47%, Pb 24%, K 23% |
| 66.0 | 151.5 | B (⊥ b) | 3.05 | 0.0 | 72 0 28 | Au 38%, Pb 29%, K 19% |
| 68.8 | 145.3 | A (∥ b) | 57.2 | 0.7 | 0 100 0 | O 28%, Pb 27%, K 25% |
| 70.8 | 141.2 | B (⊥ b) | 2.17 | 0.0 | 78 0 22 | Pb 64% |
| 72.4 | 138.2 | A (∥ b) | 21.8 | 0.3 | 0 100 0 | Pb 54%, Au 23%, O 16% |
| 76.0 | 131.6 | B (⊥ b) | 1.24 | 0.0 | 93 0 7 | Au 51%, Pb 35% |
| 76.0 | 131.6 | A (∥ b) | 0.105 | 0.0 | 0 100 0 | Pb 42%, Au 30%, K 20% |
| 78.0 | 128.2 | B (⊥ b) | 23.8 | 0.3 | 90 0 10 | K 51%, Pb 24%, Au 18% |
| 78.9 | 126.7 | A (∥ b) | 102 | 1.3 | 0 100 0 | K 34%, Pb 22%, Au 22% |
| 81.5 | 122.6 | B (⊥ b) | 2.30 | 0.0 | 90 0 10 | Au 39%, Pb 37%, K 22% |
| 82.1 | 121.8 | A (∥ b) | 53.0 | 0.7 | 0 100 0 | Pb 51%, K 20% |
| 88.1 | 113.5 | A (∥ b) | 13.5 | 0.2 | 0 100 0 | Pb 50%, K 28% |
| 90.7 | 110.3 | A (∥ b) | 3.00 | 0.0 | 0 100 0 | K 40%, Pb 34% |
| 91.5 | 109.3 | B (⊥ b) | 20.9 | 0.3 | 31 0 69 | K 36%, Au 32%, Pb 26% |
| 95.8 | 104.4 | A (∥ b) | 21.1 | 0.3 | 0 100 0 | Pb 37%, K 33%, Au 18% |
| 97.4 | 102.6 | B (⊥ b) | 3.61 | 0.0 | 4 0 96 | K 69%, Pb 15% |
| 99.9 | 100.1 | A (∥ b) | 10.3 | 0.1 | 0 100 0 | K 45%, Pb 45% |
| 102.2 | 97.9 | A (∥ b) | 192 | 2.5 | 0 100 0 | K 40%, Pb 31%, O 25% |
| 104.5 | 95.7 | B (⊥ b) | 8.29 | 0.1 | 96 0 4 | K 81% |
| 109.5 | 91.3 | B (⊥ b) | 18.3 | 0.2 | 68 0 32 | K 66%, Pb 21% |
| 113.5 | 88.1 | A (∥ b) | 139 | 1.8 | 0 100 0 | O 48%, Pb 36% |
| 114.4 | 87.4 | B (⊥ b) | 0.0035 | 0.0 | 0 0 100 | K 61%, O 22% |
| 122.1 | 81.9 | B (⊥ b) | 1.73 | 0.0 | 28 0 72 | Pb 48%, O 31% |
| 122.8 | 81.4 | B (⊥ b) | 3.38 | 0.0 | 93 0 7 | Pb 83% |
| 123.5 | 81.0 | A (∥ b) | 6.22 | 0.1 | 0 100 0 | K 51%, Pb 22%, O 21% |
| 125.9 | 79.4 | B (⊥ b) | 1.32 | 0.0 | 47 0 53 | Pb 50%, O 30% |
| 130.6 | 76.6 | A (∥ b) | 0.458 | 0.0 | 0 100 0 | Pb 76% |
| 133.4 | 75.0 | A (∥ b) | 0.405 | 0.0 | 0 100 0 | O 35%, Pb 35%, K 21% |
| 137.0 | 73.0 | A (∥ b) | 0.196 | 0.0 | 0 100 0 | K 57%, O 19%, Pb 19% |
| 139.5 | 71.7 | A (∥ b) | 2.37 | 0.0 | 0 100 0 | Pb 47%, O 28%, K 20% |
| 163.2 | 61.3 | A (∥ b) | 7.24 | 0.1 | 0 100 0 | O 82%; shifts OH groups |
| 165.5 | 60.4 | A (∥ b) | 520 | 6.7 | 0 100 0 | O 78% |
| 173.1 | 57.8 | B (⊥ b) | 51.8 | 0.7 | 51 0 49 | O 73%, K 18%; shifts OH groups |
| 184.3 | 54.3 | A (∥ b) | 53.9 | 0.7 | 0 100 0 | O 78%; shifts OH groups |
| 184.6 | 54.2 | B (⊥ b) | 18.0 | 0.2 | 59 0 41 | O 84%; shifts OH groups |
| 189.4 | 52.8 | A (∥ b) | 0.213 | 0.0 | 0 100 0 | O 82%; shifts OH groups |
| 193.4 | 51.7 | B (⊥ b) | 22.4 | 0.3 | 63 0 37 | O 83%; shifts OH groups |
| 198.8 | 50.3 | B (⊥ b) | 0.884 | 0.0 | 1 0 99 | O 94% |
| 215.7 | 46.4 | B (⊥ b) | 0.394 | 0.0 | 99 0 1 | O 93% |
| 235.5 | 42.5 | A (∥ b) | 59.1 | 0.8 | 0 100 0 | O 73%, K 26%; shifts OH groups |
| 238.2 | 42.0 | B (⊥ b) | 0.104 | 0.0 | 1 0 99 | O 76%, K 23%; shifts OH groups |
| 277.2 | 36.1 | A (∥ b) | 0.701 | 0.0 | 0 100 0 | O 91%; shifts OH groups |
| 278.7 | 35.9 | B (⊥ b) | 0.740 | 0.0 | 100 0 0 | O 91%; shifts OH groups |
| 285.0 | 35.1 | B (⊥ b) | 147 | 1.9 | 99 0 1 | O 91%; shifts OH groups |
| 310.6 | 32.2 | A (∥ b) | 0.265 | 0.0 | 0 100 0 | O 98% |
| 320.7 | 31.2 | A (∥ b) | 44.3 | 0.6 | 0 100 0 | O 99% |
| 326.5 | 30.6 | B (⊥ b) | 108 | 1.4 | 80 0 20 | O 96% |
| 331.6 | 30.2 | A (∥ b) | 1.07 | 0.0 | 0 100 0 | O 95% |
| 337.7 | 29.6 | B (⊥ b) | 33.9 | 0.4 | 0 0 100 | O 97% |
| 338.9 | 29.5 | A (∥ b) | 2.75 | 0.0 | 0 100 0 | O 96% |
| 338.9 | 29.5 | B (⊥ b) | 239 | 3.1 | 64 0 36 | O 92%; shifts OH groups |
| 348.0 | 28.7 | B (⊥ b) | 394 | 5.1 | 9 0 91 | O 93% |
| 355.2 | 28.2 | A (∥ b) | 0.0816 | 0.0 | 0 100 0 | O 92%; shifts OH groups |
| 357.4 | 28.0 | B (⊥ b) | 70.2 | 0.9 | 96 0 4 | O 94% |
| 362.6 | 27.6 | B (⊥ b) | 13.4 | 0.2 | 34 0 66 | O 96% |
| 363.5 | 27.5 | A (∥ b) | 3.29 | 0.0 | 0 100 0 | O 95% |
| 367.2 | 27.2 | B (⊥ b) | 200 | 2.6 | 42 0 58 | O 91%; shifts OH groups |
| 373.4 | 26.8 | B (⊥ b) | 52.1 | 0.7 | 0 0 100 | O 96% |
| 378.4 | 26.4 | A (∥ b) | 5.44 | 0.1 | 0 100 0 | O 95% |
| 383.4 | 26.1 | A (∥ b) | 5.48 | 0.1 | 0 100 0 | O 93%; shifts OH groups |
| 389.8 | 25.7 | A (∥ b) | 0.533 | 0.0 | 0 100 0 | O 92%; shifts OH groups |
| 400.2 | 25.0 | B (⊥ b) | 7.53 | 0.1 | 40 0 60 | O 91% |
| 425.5 | 23.5 | B (⊥ b) | 155 | 2.0 | 74 0 26 | O 94% |
| 427.4 | 23.4 | A (∥ b) | 0.445 | 0.0 | 0 100 0 | O 96% |
| 438.4 | 22.8 | A (∥ b) | 0.502 | 0.0 | 0 100 0 | O 97% |
| 449.2 | 22.3 | B (⊥ b) | 59.4 | 0.8 | 32 0 68 | O 94% |
| 509.5 | 19.6 | A (∥ b) | 0.0012 | 0.0 | 0 100 0 | O 98%; stretches Au–O |
| 514.8 | 19.4 | B (⊥ b) | 323 | 4.2 | 49 0 51 | O 85%; shifts OH groups, stretching Au–O |
| 520.8 | 19.2 | A (∥ b) | 2.68 | 0.0 | 0 100 0 | O 91%; stretches Au–O |
| 523.7 | 19.1 | B (⊥ b) | 143 | 1.8 | 8 0 92 | O 97%; stretches Au–O |
| 529.3 | 18.9 | A (∥ b) | 0.192 | 0.0 | 0 100 0 | O 88%; stretches Au–O |
| 545.0 | 18.3 | B (⊥ b) | 16.4 | 0.2 | 0 0 100 | O 98%; stretches Au–O |
| 551.8 | 18.1 | A (∥ b) | 14.6 | 0.2 | 0 100 0 | O 91%; shifts OH groups, stretching Au–O |
| 555.6 | 18.0 | B (⊥ b) | 23.0 | 0.3 | 84 0 16 | O 88%; shifts OH groups, stretching Au–O |
| 805.0 | 12.4 | B (⊥ b) | 77.7 | 1.0 | 84 0 16 | H 94%; turns OH groups |
| 840.3 | 11.9 | A (∥ b) | 3.13 | 0.0 | 0 100 0 | H 97%; turns OH groups |
| 857.9 | 11.7 | B (⊥ b) | 26.3 | 0.3 | 12 0 88 | H 99%; turns OH groups |
| 858.8 | 11.6 | A (∥ b) | 2.76 | 0.0 | 0 100 0 | H 99%; turns OH groups |
| 906.9 | 11.0 | A (∥ b) | 0.830 | 0.0 | 0 100 0 | H 99%; turns OH groups |
| 908.7 | 11.0 | B (⊥ b) | 35.5 | 0.5 | 5 0 95 | H 96%; turns OH groups |
| 910.5 | 11.0 | A (∥ b) | 7.67 | 0.1 | 0 100 0 | H 96%; turns OH groups |
| 980.5 | 10.2 | A (∥ b) | 4.69 | 0.1 | 0 100 0 | H 97%; turns OH groups |
| 981.8 | 10.2 | B (⊥ b) | 59.6 | 0.8 | 77 0 23 | H 97%; turns OH groups |
| 1012.2 | 9.9 | B (⊥ b) | 67.9 | 0.9 | 18 0 82 | H 97%; turns OH groups |
| 1013.4 | 9.9 | A (∥ b) | 11.7 | 0.2 | 0 100 0 | H 96%; turns OH groups |
| 1085.3 | 9.2 | B (⊥ b) | 25.7 | 0.3 | 10 0 90 | H 96%; turns OH groups |
| 1086.7 | 9.2 | A (∥ b) | 4.61 | 0.1 | 0 100 0 | H 96%; turns OH groups |
| 1091.4 | 9.2 | B (⊥ b) | 5.46 | 0.1 | 0 0 100 | H 96%; turns OH groups |
| 1151.2 | 8.7 | A (∥ b) | 0.127 | 0.0 | 0 100 0 | H 94%; turns OH groups |
| 1151.4 | 8.7 | B (⊥ b) | 42.5 | 0.5 | 81 0 19 | H 94%; turns OH groups |
| 3209.3 | 3.1 | B (⊥ b) | 253 | 3.3 | 96 0 4 | H 94%; stretches O–H |
| 3209.4 | 3.1 | A (∥ b) | 939 | 12.1 | 0 100 0 | H 94%; stretches O–H |
| 3360.4 | 3.0 | A (∥ b) | 355 | 4.6 | 0 100 0 | H 94%; stretches O–H |
| 3365.1 | 3.0 | B (⊥ b) | 1050 | 13.5 | 100 0 0 | H 94%; stretches O–H |
| 3365.6 | 3.0 | A (∥ b) | 153 | 2.0 | 0 100 0 | H 94%; stretches O–H |
| 3433.7 | 2.9 | B (⊥ b) | 460 | 5.9 | 47 0 53 | H 94%; stretches O–H |
| 3448.3 | 2.9 | B (⊥ b) | 348 | 4.5 | 13 0 87 | H 94%; stretches O–H |
| 3452.1 | 2.9 | A (∥ b) | 0.286 | 0.0 | 0 100 0 | H 94%; stretches O–H |

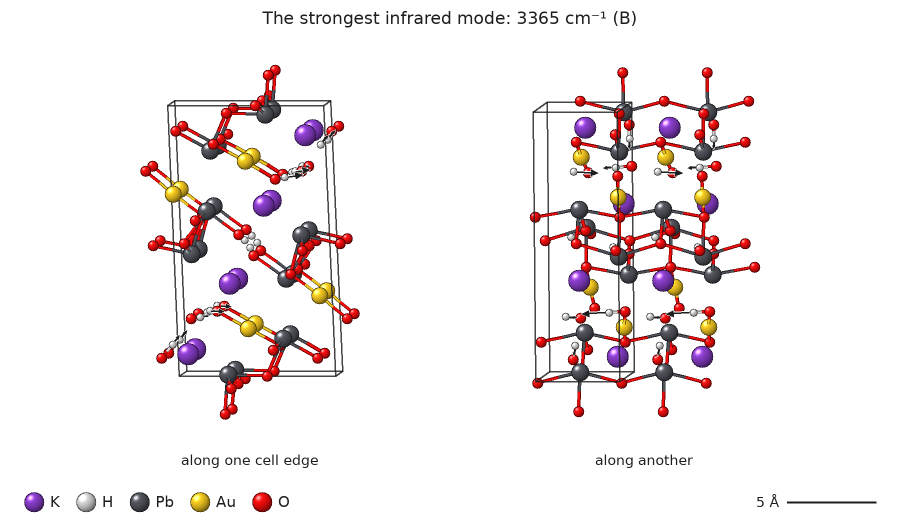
The strongest infrared mode of polymorph F3 of KH2Pb2AuO4, at 3365 cm⁻¹ (B). Its kinetic energy and motion: H 94%; stretches O–H. The arrows give the atoms' displacements, much enlarged and seen along two edges of the cell. Those under 15% of the largest are left out.

## The spectrum

A line's oscillator tensor is S(αβ) = 4π(e²/4πε₀) p(α) p(β)/V, with e²/4πε₀ = 14.400 eV Å and V = 638.52 Å³, times 521.47² to put it in cm⁻². With ε∞, from the permittivity's run, in the last row:

| cm⁻¹ | S xx | yy | zz | yz | xz | xy |
| --- | --- | --- | --- | --- | --- | --- |
| 16.9 | 0 | 275 | 0 | 0 | 0 | 0 |
| 25.9 | 9 | 0 | 18 | 0 | 13 | 0 |
| 29.2 | 0 | 242 | 0 | 0 | 0 | 0 |
| 31.1 | 15 | 0 | 60 | 0 | 30 | 0 |
| 35.7 | 0 | 37859 | 0 | 0 | 0 | 0 |
| 37.8 | 36 | 0 | 1 | 0 | -7 | 0 |
| 42.3 | 0 | 3311 | 0 | 0 | 0 | 0 |
| 43.7 | 0 | 12 | 0 | 0 | 0 | 0 |
| 50.5 | 611 | 0 | 2 | 0 | 35 | 0 |
| 51.5 | 606 | 0 | 283 | 0 | 414 | 0 |
| 51.7 | 0 | 10443 | 0 | 0 | 0 | 0 |
| 53.2 | 0 | 9319 | 0 | 0 | 0 | 0 |
| 54.2 | 0 | 29790 | 0 | 0 | 0 | 0 |
| 54.7 | 1484 | 0 | 46 | 0 | -262 | 0 |
| 55.5 | 66 | 0 | 91 | 0 | 77 | 0 |
| 59.4 | 7 | 0 | 14 | 0 | -10 | 0 |
| 59.6 | 0 | 88 | 0 | 0 | 0 | 0 |
| 62.1 | 522 | 0 | 244 | 0 | -357 | 0 |
| 64.8 | 955 | 0 | 1801 | 0 | -1311 | 0 |
| 64.9 | 0 | 647 | 0 | 0 | 0 | 0 |
| 66.0 | 693 | 0 | 271 | 0 | -434 | 0 |
| 68.8 | 0 | 18093 | 0 | 0 | 0 | 0 |
| 70.8 | 536 | 0 | 151 | 0 | -285 | 0 |
| 72.4 | 0 | 6900 | 0 | 0 | 0 | 0 |
| 76.0 | 365 | 0 | 26 | 0 | 97 | 0 |
| 76.0 | 0 | 33 | 0 | 0 | 0 | 0 |
| 78.0 | 6760 | 0 | 770 | 0 | -2281 | 0 |
| 78.9 | 0 | 32345 | 0 | 0 | 0 | 0 |
| 81.5 | 652 | 0 | 74 | 0 | -220 | 0 |
| 82.1 | 0 | 16756 | 0 | 0 | 0 | 0 |
| 88.1 | 0 | 4283 | 0 | 0 | 0 | 0 |
| 90.7 | 0 | 949 | 0 | 0 | 0 | 0 |
| 91.5 | 2031 | 0 | 4580 | 0 | 3050 | 0 |
| 95.8 | 0 | 6679 | 0 | 0 | 0 | 0 |
| 97.4 | 45 | 0 | 1095 | 0 | -222 | 0 |
| 99.9 | 0 | 3268 | 0 | 0 | 0 | 0 |
| 102.2 | 0 | 60644 | 0 | 0 | 0 | 0 |
| 104.5 | 2520 | 0 | 103 | 0 | 509 | 0 |
| 109.5 | 3910 | 0 | 1880 | 0 | -2711 | 0 |
| 113.5 | 0 | 43843 | 0 | 0 | 0 | 0 |
| 114.4 | 0 | 0 | 1 | 0 | 0 | 0 |
| 122.1 | 153 | 0 | 393 | 0 | -245 | 0 |
| 122.8 | 995 | 0 | 75 | 0 | -273 | 0 |
| 123.5 | 0 | 1967 | 0 | 0 | 0 | 0 |
| 125.9 | 199 | 0 | 220 | 0 | 209 | 0 |
| 130.6 | 0 | 145 | 0 | 0 | 0 | 0 |
| 133.4 | 0 | 128 | 0 | 0 | 0 | 0 |
| 137.0 | 0 | 62 | 0 | 0 | 0 | 0 |
| 139.5 | 0 | 750 | 0 | 0 | 0 | 0 |
| 163.2 | 0 | 2289 | 0 | 0 | 0 | 0 |
| 165.5 | 0 | 164388 | 0 | 0 | 0 | 0 |
| 173.1 | 8301 | 0 | 8081 | 0 | 8190 | 0 |
| 184.3 | 0 | 17054 | 0 | 0 | 0 | 0 |
| 184.6 | 3357 | 0 | 2327 | 0 | 2795 | 0 |
| 189.4 | 0 | 67 | 0 | 0 | 0 | 0 |
| 193.4 | 4476 | 0 | 2613 | 0 | 3420 | 0 |
| 198.8 | 2 | 0 | 277 | 0 | -25 | 0 |
| 215.7 | 123 | 0 | 1 | 0 | 13 | 0 |
| 235.5 | 0 | 18691 | 0 | 0 | 0 | 0 |
| 238.2 | 0 | 0 | 32 | 0 | 4 | 0 |
| 277.2 | 0 | 222 | 0 | 0 | 0 | 0 |
| 278.7 | 234 | 0 | 0 | 0 | -7 | 0 |
| 285.0 | 46148 | 0 | 305 | 0 | -3753 | 0 |
| 310.6 | 0 | 84 | 0 | 0 | 0 | 0 |
| 320.7 | 0 | 14016 | 0 | 0 | 0 | 0 |
| 326.5 | 27300 | 0 | 6817 | 0 | 13642 | 0 |
| 331.6 | 0 | 338 | 0 | 0 | 0 | 0 |
| 337.7 | 45 | 0 | 10681 | 0 | -696 | 0 |
| 338.9 | 0 | 870 | 0 | 0 | 0 | 0 |
| 338.9 | 48461 | 0 | 26978 | 0 | 36158 | 0 |
| 348.0 | 11662 | 0 | 112869 | 0 | 36280 | 0 |
| 355.2 | 0 | 26 | 0 | 0 | 0 | 0 |
| 357.4 | 21329 | 0 | 867 | 0 | 4300 | 0 |
| 362.6 | 1429 | 0 | 2793 | 0 | -1998 | 0 |
| 363.5 | 0 | 1039 | 0 | 0 | 0 | 0 |
| 367.2 | 26874 | 0 | 36481 | 0 | -31311 | 0 |
| 373.4 | 66 | 0 | 16423 | 0 | -1043 | 0 |
| 378.4 | 0 | 1720 | 0 | 0 | 0 | 0 |
| 383.4 | 0 | 1732 | 0 | 0 | 0 | 0 |
| 389.8 | 0 | 168 | 0 | 0 | 0 | 0 |
| 400.2 | 949 | 0 | 1433 | 0 | 1166 | 0 |
| 425.5 | 36271 | 0 | 12897 | 0 | 21628 | 0 |
| 427.4 | 0 | 141 | 0 | 0 | 0 | 0 |
| 438.4 | 0 | 159 | 0 | 0 | 0 | 0 |
| 449.2 | 6018 | 0 | 12753 | 0 | 8761 | 0 |
| 509.5 | 0 | 0 | 0 | 0 | 0 | 0 |
| 514.8 | 50360 | 0 | 51843 | 0 | -51096 | 0 |
| 520.8 | 0 | 848 | 0 | 0 | 0 | 0 |
| 523.7 | 3475 | 0 | 41587 | 0 | -12021 | 0 |
| 529.3 | 0 | 61 | 0 | 0 | 0 | 0 |
| 545.0 | 22 | 0 | 5154 | 0 | 339 | 0 |
| 551.8 | 0 | 4606 | 0 | 0 | 0 | 0 |
| 555.6 | 6106 | 0 | 1181 | 0 | -2686 | 0 |
| 805.0 | 20654 | 0 | 3910 | 0 | 8987 | 0 |
| 840.3 | 0 | 989 | 0 | 0 | 0 | 0 |
| 857.9 | 993 | 0 | 7320 | 0 | -2696 | 0 |
| 858.8 | 0 | 872 | 0 | 0 | 0 | 0 |
| 906.9 | 0 | 263 | 0 | 0 | 0 | 0 |
| 908.7 | 591 | 0 | 10620 | 0 | 2506 | 0 |
| 910.5 | 0 | 2424 | 0 | 0 | 0 | 0 |
| 980.5 | 0 | 1483 | 0 | 0 | 0 | 0 |
| 981.8 | 14480 | 0 | 4380 | 0 | -7964 | 0 |
| 1012.2 | 3829 | 0 | 17649 | 0 | -8221 | 0 |
| 1013.4 | 0 | 3693 | 0 | 0 | 0 | 0 |
| 1085.3 | 776 | 0 | 7337 | 0 | -2386 | 0 |
| 1086.7 | 0 | 1457 | 0 | 0 | 0 | 0 |
| 1091.4 | 7 | 0 | 1720 | 0 | -108 | 0 |
| 1151.2 | 0 | 40 | 0 | 0 | 0 | 0 |
| 1151.4 | 10878 | 0 | 2568 | 0 | -5285 | 0 |
| 3209.3 | 77174 | 0 | 2939 | 0 | -15061 | 0 |
| 3209.4 | 0 | 296920 | 0 | 0 | 0 | 0 |
| 3360.4 | 0 | 112334 | 0 | 0 | 0 | 0 |
| 3365.1 | 330360 | 0 | 1611 | 0 | -23068 | 0 |
| 3365.6 | 0 | 48250 | 0 | 0 | 0 | 0 |
| 3433.7 | 68249 | 0 | 77156 | 0 | -72566 | 0 |
| 3448.3 | 14185 | 0 | 96009 | 0 | 36904 | 0 |
| 3452.1 | 0 | 90 | 0 | 0 | 0 | 0 |
| ε∞ | 4.338 | 4.989 | 4.823 | 0.000 | 0.452 | 0.000 |

Each line is a damped oscillator, which adds S/(ω₀² − ω² − iγω) to ε∞. A harmonic calculation gives no γ, so for drawing and tabulating the curves it is set to 3 cm⁻¹ plus 2% of ω₀, which is a setting and not a result. The peaks' heights rest on that, and their areas don't. With the complex index N = √ε, the reflectivity at normal incidence is |(N − 1)/(N + 1)|² and the absorption coefficient is 4πω Im N, with ω in cm⁻¹. Where a line is strong enough for its longitudinal frequency to lie well above it compared with the damping, the real part of the permittivity along its polarisation is negative over much of the range between the two, so light of that polarisation is strongly reflected there (a reststrahlen band), with a peak reflectivity that depends on the assumed damping. The permittivity has off-diagonal entries, which mix the polarisations, so these curves from its diagonal are approximate.

| cm⁻¹ | ε xx (real, imaginary) | ε yy (real, imaginary) | ε zz (real, imaginary) | Reflectivity along x, y, z (%) | Mean absorption (cm⁻¹) |
| --- | --- | --- | --- | --- | --- |
| 40 | 13.09, 0.60 | -3.11, 58.68 | 10.06, 0.19 | 32.2 70.0 27.1 | 951 |
| 80 | -1.12, 12.67 | -6.77, 106.24 | 8.56, 2.09 | 48.0 76.8 24.9 | 3522 |
| 120 | 4.82, 1.63 | -37.53, 15.66 | 6.53, 0.86 | 15.5 88.7 19.4 | 3412 |
| 160 | 8.48, 0.63 | 62.39, 41.46 | 9.21, 0.55 | 24.0 64.2 25.5 | 1809 |
| 200 | 4.47, 1.06 | -18.12, 2.30 | 5.72, 0.86 | 13.6 94.5 17.1 | 3932 |
| 240 | 8.14, 0.33 | -11.49, 4.77 | 8.10, 0.19 | 23.2 81.4 23.0 | 3570 |
| 280 | 17.32, 8.46 | -2.80, 0.41 | 10.16, 0.41 | 40.7 87.9 27.3 | 3204 |
| 320 | 12.93, 4.62 | 0.01, 4.75 | 16.99, 2.72 | 33.7 30.1 37.5 | 3353 |
| 360 | 0.15, 8.92 | 0.42, 0.42 | -1.80, 10.04 | 39.9 5.6 46.4 | 7292 |
| 400 | 2.32, 1.07 | 1.09, 0.16 | 0.40, 1.31 | 6.5 0.2 11.5 | 1866 |
| 440 | 0.74, 1.55 | 2.03, 0.09 | 3.15, 1.38 | 10.1 3.1 10.0 | 2048 |
| 480 | 3.34, 0.47 | 2.64, 0.05 | 4.55, 0.62 | 8.8 5.7 13.3 | 578 |
| 520 | -0.50, 5.04 | 3.12, 0.18 | 2.12, 9.37 | 33.5 7.7 37.3 | 7958 |
| 560 | 1.67, 0.77 | 2.98, 0.27 | 1.11, 0.63 | 3.5 7.2 2.1 | 1550 |
| 600 | 2.72, 0.10 | 3.45, 0.03 | 2.68, 0.14 | 6.0 9.0 5.8 | 202 |
| 640 | 3.18, 0.05 | 3.68, 0.02 | 3.30, 0.07 | 7.9 9.9 8.4 | 105 |
| 680 | 3.47, 0.04 | 3.86, 0.01 | 3.66, 0.05 | 9.1 10.6 9.8 | 74.8 |
| 720 | 3.70, 0.04 | 4.01, 0.01 | 3.92, 0.04 | 10.0 11.1 10.8 | 68.6 |
| 760 | 3.97, 0.08 | 4.13, 0.01 | 4.14, 0.04 | 11.0 11.6 11.6 | 103 |
| 800 | 4.36, 1.08 | 4.24, 0.01 | 4.37, 0.24 | 13.2 12.0 12.5 | 1063 |
| 840 | 3.58, 0.12 | 4.34, 0.08 | 4.45, 0.15 | 9.5 12.3 12.8 | 308 |
| 880 | 3.81, 0.05 | 4.38, 0.04 | 4.35, 0.16 | 10.4 12.5 12.4 | 225 |
| 920 | 3.96, 0.06 | 4.36, 0.09 | 4.11, 0.30 | 11.0 12.4 11.6 | 418 |
| 960 | 4.22, 0.16 | 4.49, 0.03 | 4.48, 0.12 | 11.9 12.9 12.8 | 301 |
| 1000 | 3.77, 0.27 | 4.54, 0.09 | 4.65, 0.44 | 10.3 13.1 13.5 | 805 |
| 1040 | 3.86, 0.06 | 4.48, 0.04 | 4.17, 0.15 | 10.6 12.8 11.7 | 267 |
| 1080 | 4.00, 0.06 | 4.56, 0.05 | 4.42, 0.30 | 11.1 13.1 12.7 | 440 |
| 1120 | 4.11, 0.07 | 4.57, 0.01 | 4.29, 0.07 | 11.5 13.1 12.2 | 170 |
| 1160 | 3.86, 0.26 | 4.61, 0.01 | 4.33, 0.08 | 10.7 13.3 12.3 | 419 |
| 1200 | 3.98, 0.03 | 4.65, 0.00 | 4.41, 0.02 | 11.0 13.4 12.6 | 63.9 |
| 1240 | 4.04, 0.01 | 4.68, 0.00 | 4.47, 0.01 | 11.3 13.5 12.8 | 32.6 |
| 1280 | 4.08, 0.01 | 4.70, 0.00 | 4.50, 0.01 | 11.4 13.6 12.9 | 23.0 |
| 1320 | 4.11, 0.01 | 4.72, 0.00 | 4.53, 0.01 | 11.5 13.7 13.0 | 18.4 |
| 1360 | 4.14, 0.00 | 4.74, 0.00 | 4.56, 0.00 | 11.6 13.7 13.1 | 15.7 |
| 1400 | 4.16, 0.00 | 4.76, 0.00 | 4.58, 0.00 | 11.7 13.8 13.2 | 13.8 |
| 1440 | 4.18, 0.00 | 4.78, 0.00 | 4.60, 0.00 | 11.8 13.9 13.2 | 12.5 |
| 1480 | 4.19, 0.00 | 4.79, 0.00 | 4.61, 0.00 | 11.8 13.9 13.3 | 11.5 |
| 1520 | 4.20, 0.00 | 4.81, 0.00 | 4.63, 0.00 | 11.9 14.0 13.4 | 10.8 |
| 1560 | 4.22, 0.00 | 4.82, 0.00 | 4.64, 0.00 | 11.9 14.0 13.4 | 10.3 |
| 1600 | 4.23, 0.00 | 4.83, 0.00 | 4.65, 0.00 | 11.9 14.0 13.4 | 9.84 |
| 1640 | 4.24, 0.00 | 4.85, 0.00 | 4.67, 0.00 | 12.0 14.1 13.5 | 9.52 |
| 1680 | 4.25, 0.00 | 4.86, 0.00 | 4.67, 0.00 | 12.0 14.1 13.5 | 9.30 |
| 1720 | 4.26, 0.00 | 4.87, 0.00 | 4.68, 0.00 | 12.0 14.1 13.5 | 9.15 |
| 1760 | 4.26, 0.00 | 4.88, 0.00 | 4.69, 0.00 | 12.1 14.2 13.6 | 9.08 |
| 1800 | 4.27, 0.00 | 4.88, 0.00 | 4.70, 0.00 | 12.1 14.2 13.6 | 9.07 |
| 1840 | 4.28, 0.00 | 4.89, 0.00 | 4.71, 0.00 | 12.1 14.2 13.6 | 9.12 |
| 1880 | 4.29, 0.00 | 4.90, 0.00 | 4.71, 0.00 | 12.2 14.3 13.6 | 9.23 |
| 1920 | 4.29, 0.00 | 4.91, 0.00 | 4.72, 0.00 | 12.2 14.3 13.7 | 9.41 |
| 1960 | 4.30, 0.00 | 4.92, 0.00 | 4.73, 0.00 | 12.2 14.3 13.7 | 9.64 |
| 2000 | 4.30, 0.00 | 4.92, 0.00 | 4.73, 0.00 | 12.2 14.3 13.7 | 9.94 |
| 2040 | 4.31, 0.00 | 4.93, 0.00 | 4.74, 0.00 | 12.2 14.4 13.7 | 10.3 |
| 2080 | 4.32, 0.00 | 4.94, 0.00 | 4.74, 0.00 | 12.3 14.4 13.7 | 10.8 |
| 2120 | 4.32, 0.00 | 4.94, 0.00 | 4.75, 0.00 | 12.3 14.4 13.8 | 11.3 |
| 2160 | 4.33, 0.00 | 4.95, 0.00 | 4.75, 0.00 | 12.3 14.4 13.8 | 11.9 |
| 2200 | 4.33, 0.00 | 4.96, 0.00 | 4.76, 0.00 | 12.3 14.5 13.8 | 12.6 |
| 2240 | 4.34, 0.00 | 4.96, 0.00 | 4.76, 0.00 | 12.3 14.5 13.8 | 13.4 |
| 2280 | 4.34, 0.00 | 4.97, 0.00 | 4.76, 0.00 | 12.4 14.5 13.8 | 14.4 |
| 2320 | 4.35, 0.00 | 4.98, 0.00 | 4.77, 0.00 | 12.4 14.5 13.8 | 15.5 |
| 2360 | 4.35, 0.00 | 4.98, 0.00 | 4.77, 0.00 | 12.4 14.5 13.8 | 16.8 |
| 2400 | 4.36, 0.00 | 4.99, 0.00 | 4.78, 0.00 | 12.4 14.6 13.8 | 18.3 |
| 2440 | 4.37, 0.00 | 5.00, 0.00 | 4.78, 0.00 | 12.4 14.6 13.9 | 20.0 |
| 2480 | 4.37, 0.00 | 5.00, 0.00 | 4.78, 0.00 | 12.5 14.6 13.9 | 22.0 |
| 2520 | 4.38, 0.00 | 5.01, 0.00 | 4.79, 0.00 | 12.5 14.6 13.9 | 24.4 |
| 2560 | 4.38, 0.00 | 5.02, 0.01 | 4.79, 0.00 | 12.5 14.7 13.9 | 27.2 |
| 2600 | 4.39, 0.00 | 5.03, 0.01 | 4.79, 0.00 | 12.5 14.7 13.9 | 30.6 |
| 2640 | 4.40, 0.01 | 5.04, 0.01 | 4.80, 0.00 | 12.5 14.7 13.9 | 34.7 |
| 2680 | 4.41, 0.01 | 5.05, 0.01 | 4.80, 0.00 | 12.6 14.7 13.9 | 39.6 |
| 2720 | 4.41, 0.01 | 5.06, 0.01 | 4.80, 0.00 | 12.6 14.8 13.9 | 45.7 |
| 2760 | 4.42, 0.01 | 5.07, 0.01 | 4.81, 0.00 | 12.6 14.8 14.0 | 53.3 |
| 2800 | 4.43, 0.01 | 5.09, 0.01 | 4.81, 0.00 | 12.7 14.9 14.0 | 62.9 |
| 2840 | 4.45, 0.01 | 5.10, 0.01 | 4.82, 0.00 | 12.7 14.9 14.0 | 75.5 |
| 2880 | 4.46, 0.01 | 5.12, 0.02 | 4.82, 0.00 | 12.8 15.0 14.0 | 92.3 |
| 2920 | 4.48, 0.02 | 5.15, 0.02 | 4.83, 0.00 | 12.8 15.1 14.0 | 115 |
| 2960 | 4.50, 0.02 | 5.18, 0.03 | 4.83, 0.00 | 12.9 15.2 14.0 | 149 |
| 3000 | 4.52, 0.02 | 5.22, 0.04 | 4.84, 0.01 | 13.0 15.3 14.1 | 199 |
| 3040 | 4.56, 0.03 | 5.28, 0.06 | 4.85, 0.01 | 13.1 15.5 14.1 | 283 |
| 3080 | 4.60, 0.05 | 5.36, 0.10 | 4.85, 0.01 | 13.2 15.8 14.1 | 437 |
| 3120 | 4.66, 0.08 | 5.50, 0.19 | 4.87, 0.01 | 13.5 16.2 14.1 | 781 |
| 3160 | 4.75, 0.16 | 5.70, 0.46 | 4.88, 0.02 | 13.8 16.9 14.2 | 1800 |
| 3200 | 4.74, 0.40 | 5.44, 1.31 | 4.89, 0.03 | 13.8 16.8 14.2 | 5064 |
| 3240 | 4.56, 0.31 | 4.44, 0.80 | 4.90, 0.03 | 13.2 13.2 14.3 | 3634 |
| 3280 | 4.74, 0.29 | 4.66, 0.36 | 4.93, 0.04 | 13.8 13.6 14.4 | 2160 |
| 3320 | 4.99, 0.59 | 4.90, 0.40 | 4.98, 0.06 | 14.7 14.4 14.5 | 3272 |
| 3360 | 4.56, 1.45 | 4.69, 0.74 | 5.05, 0.12 | 14.5 13.9 14.7 | 7498 |
| 3400 | 3.72, 0.88 | 4.38, 0.35 | 5.13, 0.31 | 10.8 12.6 15.0 | 5396 |
| 3440 | 3.69, 0.58 | 4.50, 0.14 | 4.81, 0.67 | 10.3 12.9 14.3 | 4865 |
| 3480 | 3.72, 0.26 | 4.60, 0.08 | 4.44, 0.33 | 10.1 13.3 12.8 | 2399 |
| 3520 | 3.86, 0.12 | 4.66, 0.05 | 4.52, 0.12 | 10.6 13.5 13.0 | 1061 |
| 3560 | 3.95, 0.07 | 4.71, 0.03 | 4.60, 0.06 | 10.9 13.6 13.2 | 598 |
| 3600 | 4.01, 0.05 | 4.74, 0.02 | 4.64, 0.03 | 11.2 13.7 13.4 | 390 |
| 3640 | 4.06, 0.03 | 4.77, 0.02 | 4.67, 0.02 | 11.3 13.8 13.5 | 277 |
| 3680 | 4.09, 0.03 | 4.79, 0.02 | 4.69, 0.02 | 11.5 13.9 13.6 | 209 |
| 3720 | 4.12, 0.02 | 4.80, 0.01 | 4.70, 0.01 | 11.5 13.9 13.6 | 164 |
| 3760 | 4.14, 0.02 | 4.82, 0.01 | 4.72, 0.01 | 11.6 14.0 13.6 | 133 |
| 3800 | 4.16, 0.01 | 4.83, 0.01 | 4.73, 0.01 | 11.7 14.0 13.7 | 111 |
| 3840 | 4.17, 0.01 | 4.84, 0.01 | 4.73, 0.01 | 11.7 14.1 13.7 | 93.5 |
| 3880 | 4.18, 0.01 | 4.85, 0.01 | 4.74, 0.00 | 11.8 14.1 13.7 | 80.2 |
| 3920 | 4.19, 0.01 | 4.86, 0.01 | 4.75, 0.00 | 11.8 14.1 13.7 | 69.8 |
| 3960 | 4.20, 0.01 | 4.86, 0.01 | 4.75, 0.00 | 11.9 14.1 13.8 | 61.3 |
| 4000 | 4.21, 0.01 | 4.87, 0.00 | 4.75, 0.00 | 11.9 14.2 13.8 | 54.4 |

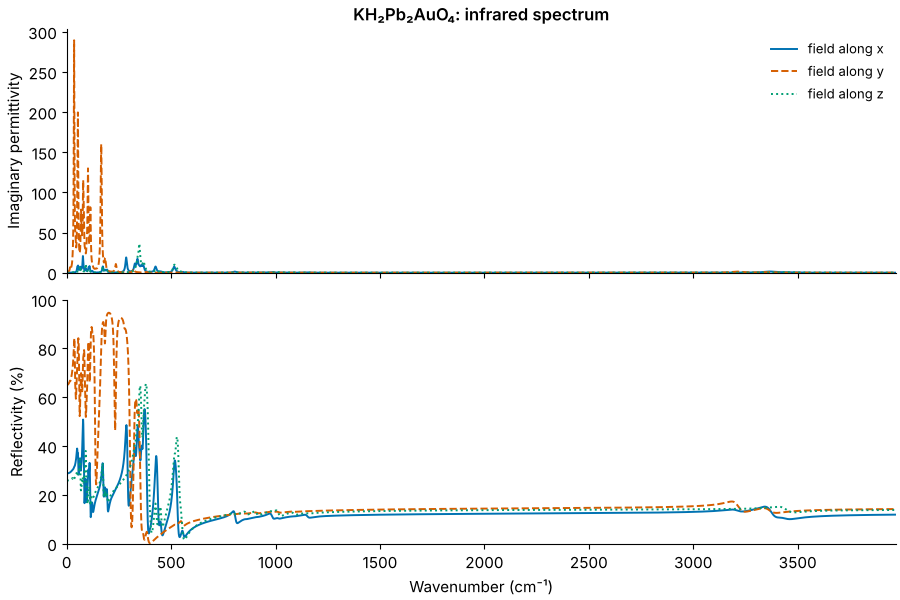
The imaginary permittivity (top) and the reflectivity at normal incidence (bottom) of polymorph F3 of KH2Pb2AuO4, for light polarised along each Cartesian axis. Each line has an assumed width of 3 cm⁻¹ plus 2% of its frequency.

Without damping, the widest bands of negative permittivity are 367–386 cm⁻¹ along x; 236–305 cm⁻¹ along y; 374–396 cm⁻¹ along z.

## Error bars

The whole strength is 7762 ± 8 km/mol per formula unit. Worked out again, it changes by 7.4 with the Born charges raised by the program's estimate of their error. With the field's response in HSE06 instead it is 7612 km/mol per formula unit, which the error bar leaves out.

The error bars are numerical, and rounded up. They leave out the functional's own error, which is usually the larger, and all effects of temperature.

## Limits

Widths are assumed. Overtones, combinations, free carriers and the shifts that a powder's grains cause are left out.
